# Local structure and the atoms' vibrations: TaTlRuO5, polymorph S9

The nominal charges in TaTlRuO5 are Ta +5, Tl +1, Ru +4 and O -2.

The phonons here are calculated in the learned interatomic potential that was used for the structure search.

Total scattering and X-ray absorption fine structure see distances between atoms, blurred by vibration. Neighbours tend to move together, so the blur is less than their separate motions would give. For two atoms joined by the unit vector d, the mean square relative displacement is σ² = d·U₁·d + d·U₂·d − 2⟨(d·u₁)(d·u₂)⟩, where U is an atom's own mean square displacement and the last term is summed over all the phonons with their phases.

## Polymorph S9

The phonons are the learned potential's, from a supercell of 3488 atoms and a mesh of 18×8×4 wave vectors. Distances are those of its static structure, with no thermal expansion.

### Near contacts

Each row is a set of contacts that symmetry makes equal, in the first shell of its two elements. Two elements are listed if their shortest distance is within 1.25 times the larger of their nearest-neighbour distances. A shell ends at the widest gap in their distances that begins within 1.35 times the shortest. σ² is in Å². The last column is the share of the two atoms' separate motion at 300 K that their moving together removes.

| Pair | Length (Å) | In the primitive cell | σ² at 20 K | σ² at 100 K | σ² at 200 K | σ² at 300 K | σ² at 450 K | σ² at 600 K | Correlation |
| --- | --- | --- | --- | --- | --- | --- | --- | --- | --- |
| Ru–O | 1.880 | 2 | 0.0022 | 0.0022 | 0.0025 | 0.0029 | 0.0037 | 0.0046 | 55% |
| Ru–O | 1.881 | 2 | 0.0022 | 0.0023 | 0.0026 | 0.0031 | 0.0039 | 0.0049 | 55% |
| Ru–O | 1.925 | 2 | 0.0024 | 0.0024 | 0.0026 | 0.0030 | 0.0038 | 0.0047 | 55% |
| Ru–O | 1.931 | 2 | 0.0025 | 0.0025 | 0.0028 | 0.0032 | 0.0042 | 0.0052 | 54% |
| Ru–O | 2.012 | 4 | 0.0023 | 0.0024 | 0.0026 | 0.0030 | 0.0038 | 0.0047 | 52% |
| Ru–O | 2.022 | 4 | 0.0024 | 0.0024 | 0.0027 | 0.0031 | 0.0040 | 0.0049 | 51% |
| Ru–O | 2.069 | 4 | 0.0026 | 0.0026 | 0.0029 | 0.0034 | 0.0044 | 0.0055 | 49% |
| Ru–O | 2.080 | 4 | 0.0026 | 0.0027 | 0.0029 | 0.0035 | 0.0045 | 0.0057 | 48% |
| Ta–O | 1.944 | 4 | 0.0021 | 0.0021 | 0.0023 | 0.0026 | 0.0033 | 0.0041 | 61% |
| Ta–O | 1.947 | 4 | 0.0021 | 0.0021 | 0.0023 | 0.0027 | 0.0034 | 0.0041 | 61% |
| Ta–O | 1.989 | 2 | 0.0022 | 0.0023 | 0.0025 | 0.0029 | 0.0038 | 0.0047 | 56% |
| Ta–O | 1.995 | 2 | 0.0022 | 0.0023 | 0.0025 | 0.0029 | 0.0038 | 0.0047 | 56% |
| Ta–O | 2.094 | 2 | 0.0027 | 0.0028 | 0.0033 | 0.0040 | 0.0054 | 0.0068 | 40% |
| Ta–O | 2.100 | 2 | 0.0025 | 0.0027 | 0.0033 | 0.0041 | 0.0054 | 0.0069 | 38% |
| Ta–O | 2.105 | 2 | 0.0025 | 0.0026 | 0.0032 | 0.0039 | 0.0053 | 0.0067 | 39% |
| Ta–O | 2.113 | 2 | 0.0027 | 0.0029 | 0.0034 | 0.0042 | 0.0056 | 0.0071 | 38% |
| Ta–O | 2.153 | 4 | 0.0031 | 0.0033 | 0.0041 | 0.0052 | 0.0071 | 0.0092 | 31% |
| Ta–O | 2.154 | 4 | 0.0031 | 0.0033 | 0.0041 | 0.0053 | 0.0072 | 0.0093 | 31% |
| Tl–O | 2.549 | 4 | 0.0045 | 0.0056 | 0.0082 | 0.0112 | 0.0161 | 0.0212 | 29% |
| Tl–O | 2.649 | 2 | 0.0042 | 0.0055 | 0.0082 | 0.0113 | 0.0162 | 0.0213 | 21% |
| Tl–O | 2.669 | 4 | 0.0052 | 0.0072 | 0.0113 | 0.0160 | 0.0232 | 0.0306 | 13% |
| Tl–O | 2.672 | 2 | 0.0044 | 0.0059 | 0.0090 | 0.0125 | 0.0181 | 0.0238 | 19% |
| Tl–O | 2.716 | 2 | 0.0044 | 0.0062 | 0.0095 | 0.0133 | 0.0192 | 0.0253 | 15% |
| Tl–O | 2.776 | 2 | 0.0047 | 0.0071 | 0.0113 | 0.0159 | 0.0231 | 0.0305 | 11% |
| Tl–O | 2.839 | 2 | 0.0045 | 0.0067 | 0.0106 | 0.0149 | 0.0217 | 0.0285 | 11% |
| Tl–O | 2.853 | 4 | 0.0041 | 0.0065 | 0.0105 | 0.0148 | 0.0215 | 0.0283 | 6% |
| Tl–O | 2.883 | 2 | 0.0043 | 0.0059 | 0.0090 | 0.0126 | 0.0182 | 0.0239 | 14% |
| Tl–O | 2.885 | 4 | 0.0040 | 0.0059 | 0.0094 | 0.0131 | 0.0190 | 0.0250 | 8% |
| Tl–O | 2.969 | 4 | 0.0035 | 0.0053 | 0.0084 | 0.0118 | 0.0170 | 0.0223 | 12% |
| Tl–O | 2.982 | 4 | 0.0037 | 0.0058 | 0.0094 | 0.0133 | 0.0193 | 0.0254 | 10% |
| Tl–Tl | 3.183 | 2 | 0.0020 | 0.0039 | 0.0071 | 0.0105 | 0.0157 | 0.0209 | 49% |
| Tl–Tl | 3.183 | 2 | 0.0019 | 0.0036 | 0.0067 | 0.0099 | 0.0148 | 0.0196 | 46% |
| Tl–Tl | 3.480 | 4 | 0.0023 | 0.0048 | 0.0091 | 0.0134 | 0.0201 | 0.0267 | 22% |

Where a shell is narrow, a measurement sees its thermal σ² and the static variance of its lengths added together. By kind, and split at any gap of over 0.2 Å, these are:

| Pair | Contacts in the primitive cell | Mean length (Å) | Static variance (Å²) | Thermal σ² at 20 K (Å²) | At 300 K | Range of lengths (Å) | Range of σ² at 300 K |
| --- | --- | --- | --- | --- | --- | --- | --- |
| Ru–O | 24 | 1.999 | 0.0052 | 0.0024 | 0.0032 | 1.880 to 2.080 | 0.0029 to 0.0035 |
| Ta–O | 28 | 2.057 | 0.0074 | 0.0025 | 0.0038 | 1.944 to 2.154 | 0.0026 to 0.0053 |
| Tl–O | 36 | 2.797 | 0.0199 | 0.0042 | 0.0134 | 2.549 to 2.982 | 0.0112 to 0.0160 |
| Tl–Tl from 3.18 Å | 4 | 3.183 | 0.0000 | 0.0020 | 0.0102 | 3.183 to 3.183 | 0.0099 to 0.0105 |
| Tl–Tl from 3.48 Å | 4 | 3.480 | 0.0000 | 0.0023 | 0.0134 | 3.480 to 3.480 | 0.0134 to 0.0134 |

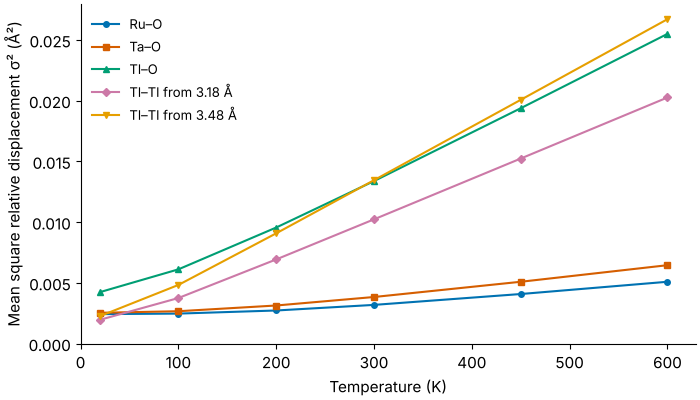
The mean σ² of each kind of near contact in S9. A stiff bond has a small value that rises slowly.

### Pair distribution

Every pair within 13.5 Å adds a Gaussian of variance σ² at its distance. With ρᵢⱼ(r) the pairs of two elements per Å and per atom, each counted from both of its atoms, ρ the atoms per Å³ and w an element's weight, G(r) = Σ wᵢ·wⱼ·ρᵢⱼ(r)/(⟨w⟩²·r) − 4πr·ρ. Here ρ = 1/11.765. For X-rays w is taken as the atomic number, and for neutrons it is the natural element's scattering length in pymatgen's table. At 300 K, in 1/Å²:

| r (Å) | X-rays | neutrons |
| --- | --- | --- |
| 1.20 | −1.28 | −1.28 |
| 1.30 | −1.39 | −1.39 |
| 1.40 | −1.50 | −1.50 |
| 1.50 | −1.60 | −1.60 |
| 1.60 | −1.71 | −1.71 |
| 1.70 | −1.81 | −1.81 |
| 1.80 | −1.73 | −1.48 |
| 1.90 | −0.18 | 1.44 |
| 2.00 | 0.74 | 3.23 |
| 2.10 | 0.30 | 2.26 |
| 2.20 | −1.31 | −0.78 |
| 2.30 | −2.31 | −2.08 |
| 2.40 | −2.30 | −1.05 |
| 2.50 | −2.03 | −0.01 |
| 2.60 | −1.70 | 1.37 |
| 2.70 | −1.58 | 2.03 |
| 2.80 | −1.62 | 1.58 |
| 2.90 | −1.79 | 0.17 |
| 3.00 | −1.80 | −1.12 |
| 3.10 | 0.20 | −0.68 |
| 3.20 | 4.15 | 0.35 |
| 3.30 | −0.44 | −1.45 |
| 3.40 | 2.85 | −0.66 |
| 3.50 | 4.51 | −0.45 |
| 3.60 | 12.30 | 2.88 |
| 3.70 | 7.80 | 3.45 |
| 3.80 | 0.26 | 1.59 |
| 3.90 | −0.84 | −0.99 |
| 4.00 | −0.41 | −1.26 |
| 4.10 | −1.28 | −0.41 |
| 4.20 | −2.63 | −1.02 |
| 4.30 | −3.38 | −2.01 |
| 4.40 | −3.08 | −1.31 |
| 4.50 | −2.58 | −0.53 |
| 4.60 | −2.36 | −1.11 |
| 4.70 | −0.10 | −1.04 |
| 4.80 | 2.26 | −0.57 |
| 4.90 | 0.16 | 0.18 |
| 5.00 | −2.42 | 0.07 |
| 5.10 | −3.03 | 0.76 |
| 5.20 | −2.42 | 3.22 |
| 5.30 | −2.14 | 3.12 |
| 5.40 | −1.57 | 1.38 |
| 5.50 | −0.91 | −0.19 |
| 5.60 | −0.07 | −1.29 |
| 5.70 | 2.31 | −1.18 |
| 5.80 | 4.78 | 0.07 |
| 5.90 | −0.06 | −1.63 |
| 6.00 | −2.05 | −2.41 |
| 6.10 | −1.36 | −1.45 |
| 6.20 | 3.45 | 0.69 |
| 6.30 | 8.67 | 4.02 |
| 6.40 | 4.58 | 2.45 |
| 6.50 | −1.33 | −1.55 |
| 6.60 | −2.69 | −2.45 |
| 6.70 | −2.66 | −1.84 |
| 6.80 | −2.31 | −1.17 |
| 6.90 | −1.83 | 0.07 |
| 7.00 | −0.53 | 0.73 |
| 7.10 | 0.41 | 0.86 |
| 7.20 | 2.64 | 0.91 |
| 7.30 | 4.39 | 0.44 |
| 7.40 | −0.32 | −0.93 |
| 7.50 | −2.58 | −0.43 |
| 7.60 | −0.12 | 1.69 |
| 7.70 | 1.60 | 2.75 |
| 7.80 | 0.82 | 2.84 |
| 7.90 | −1.55 | 0.30 |
| 8.00 | −4.27 | −2.42 |

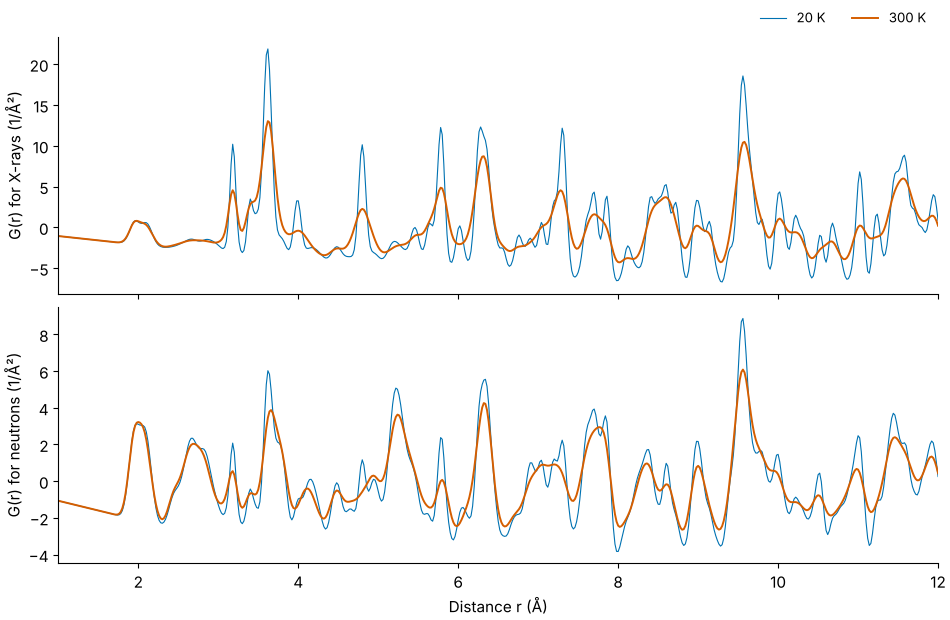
The reduced pair distribution function of S9 at 20 and 300 K, weighted for X-rays and for neutrons. The peaks' widths come from harmonic vibration alone, with no instrument's blur.

### Kinetic energies and isotopes

An atom's kinetic energy K is half of its share of every mode's energy, and its mean force constant is its mass times its mean square angular frequency. K exceeds the classical 3kT/2 by an amount that, when hot, goes as the force constant over the mass, so among one element's sites the stiffest draws the heavy isotopes most. Modes too soft to count elsewhere are given their classical energy here. For a nominal isotope one unit heavier than the element's mean mass m, whether or not it has one, ln β = (K/kT − 3/2)/(m + 1), to first order in the mass. For the first site below at 300 K that is (54.133/25.852 − 1.5)/(16.00 + 1) = 34.94×10⁻³. Between two phases at equilibrium the difference of their 1000 ln β is the vibrational part of the fractionation, per thousand. In the heaviest elements the nucleus's size matters more.

| Element | Atoms | Nearest neighbour (Å) | K at 20 K (meV) | K at 300 K | K at 600 K | Force constant (N/m) | 1000 ln β at 300 K | At 600 K |
| --- | --- | --- | --- | --- | --- | --- | --- | --- |
| O | 2 | 2.094 | 42.704 | 54.133 | 85.813 | 215 | 34.94 | 9.39 |
| O | 2 | 2.113 | 42.377 | 53.910 | 85.685 | 212 | 34.43 | 9.25 |
| O | 2 | 2.022 | 45.793 | 56.383 | 87.120 | 250 | 40.06 | 10.88 |
| O | 2 | 1.995 | 43.116 | 54.471 | 86.008 | 220 | 35.71 | 9.62 |
| O | 2 | 1.880 | 39.523 | 53.229 | 85.454 | 207 | 32.88 | 8.99 |
| O | 2 | 1.944 | 46.200 | 56.883 | 87.459 | 260 | 41.20 | 11.27 |
| O | 2 | 1.989 | 43.160 | 54.479 | 86.009 | 220 | 35.73 | 9.62 |
| O | 2 | 2.012 | 45.844 | 56.448 | 87.164 | 252 | 40.21 | 10.93 |
| O | 2 | 1.925 | 36.613 | 50.723 | 83.929 | 166 | 27.18 | 7.25 |
| O | 2 | 1.947 | 46.089 | 56.811 | 87.417 | 259 | 41.03 | 11.22 |
| Ru | 2 | 1.880 | 23.514 | 44.179 | 80.364 | 456 | 2.05 | 0.53 |
| Ru | 2 | 1.881 | 23.564 | 44.218 | 80.386 | 460 | 2.06 | 0.54 |
| Ta | 2 | 1.947 | 16.743 | 41.881 | 79.166 | 468 | 0.66 | 0.17 |
| Ta | 2 | 1.944 | 16.700 | 41.872 | 79.161 | 467 | 0.66 | 0.17 |
| Tl | 2 | 2.669 | 6.425 | 39.167 | 77.751 | 63 | 0.07 | 0.02 |
| Tl | 2 | 2.549 | 6.908 | 39.231 | 77.784 | 74 | 0.09 | 0.02 |

## Limits

The motion is harmonic, so the peaks are symmetric. These values have no error bar of their own. As relaxed in the potential, S9 has only the symmetry Pmn2_1 within the tolerance used, so tensors' entries that DFT's Pnma forbids, and small differences between its equal sites, shouldn't be trusted. The potential has no spins, so magnetic order, its heat capacity and its coupling to the lattice are left out. No separate long-range electric term is added to the phonons, so the splitting of longitudinal from transverse optical modes is missing at Γ and rough near it.
